# The statistical mechanics of PoPtO3

The nominal charges in PoPtO3 are Po +2, Pt +4 and O -2. This works out the orderings within each of its polymorphs, which polymorph is lowest at each temperature, and whether it would split into other compounds. These energies come from the open learned potential PET-MAD (pet-mad-s v1.6.0), an open potential that learned r²SCAN, not from DFT, and are for static structures at zero pressure. Heights are in meV per atom above the lowest state that the search found. A structure is given by its space group, its conventional cell in Å and degrees, and one atom of each site, with its Wyckoff position and fractional coordinates. Wave vectors and meshes refer to the primitive cell that was calculated, which isn't always the one printed. An atom's neighbours are those within 1.2 times the distance of its nearest, with each distance scaled by the two atoms' covalent radii, and any within the sum of those radii.

## Exchanges

The energy in eV to exchange two atoms and relax, from the cheapest to the dearest exchange tried:
In S1, in a cell of 40 atoms: Pt with Po, 2.40 to 3.79.
In S2, in a cell of 30 atoms: Pt with Po, 1.31 to 2.79.
In S3, in a cell of 60 atoms: Pt with Po, 0.91 to 3.82.
In S4, in a cell of 60 atoms: Pt with Po, 1.29 to 3.44.
In S5, in a cell of 40 atoms: Pt with Po, 1.14 to 3.48.
In S6, in a cell of 40 atoms: Pt with Po, 2.01 to 3.47.
In S8, in a cell of 40 atoms: Pt with Po, 2.02 to 3.56.
In S9, in a cell of 60 atoms: Pt with Po, 2.15 to 3.80.
In S10, in a cell of 60 atoms: Pt with Po, 1.99 to 3.94.
In S11, in a cell of 60 atoms: Pt with Po, 1.10 to 3.12.
In S12, in a cell of 40 atoms: Pt with Po, 2.86 to 3.84.
In S13, in a cell of 60 atoms: Pt with Po, 0.72 to 3.61.

## Competing phases

29 phases of these elements were relaxed in the same potential. They are known or predicted structures, some with an element swapped. The lowest mixture of them with the composition PoPtO3, by shares of the atoms, with formation energies in eV per atom:
0.3500 of Pt3O4 (Pm-3n), -0.6506
0.0500 of Pt (Fm-3m), 0.0000
0.6000 of PoO2 (Pbca), -1.1630
The mixture's formation energy is -0.9255 and that of the lowest state of PoPtO3 is -0.9093 eV per atom, so the crystal lies 16.3 meV/atom above the mixture at 0 K, without zero-point energy. At 0 K in this potential, PoPtO3 is unstable against decomposition into Pt3O4, Pt and PoO2. A competing phase that the list lacks would raise that height.

Other phases, with the space group that each started in, its formation energy in eV per atom and its height in meV per atom above that mixture's plane:
PoO2 (Pbcn) -1.162, +1
PoO2 (P212121) -1.151, +12
PoPt2O4 (I41/a) -0.797, +26
PoO2 (P41212) -1.119, +44
Pt (P63/mmc) 0.055, +55
PtO2 (Pnnm) -0.693, +66
PtO2 (P42/mnm) -0.680, +79
Pt (Im-3m) 0.095, +95
PtO2 (P63mc) -0.658, +101
PoPt2O6 (P-31m) -0.788, +105
PtO2 (Pa-3) -0.647, +112
Po16O25 (I-42m) -0.919, +248
Po25O38 (P1) -0.888, +279
PoPt (R-3m) -0.168, +438
Po4Pt3 (R-3m) -0.226, +467
Po3Pt2 (R-3m) -0.248, +479
Po2Pt (P-3m1) -0.301, +507
PtO4 (C2/m) -0.237, +674
Po5Pt (P2/m) -0.107, +903
O2 (C2/m) 0.000, +1138
Po (P3221) 0.000, +1212
Po (Pm-3m) 0.012, +1224
Po (C2/m) 0.013, +1225
Po (R-3m) 0.013, +1225
O2 (C2/m) 0.102, +1240
O2 (P41212) 0.250, +1389

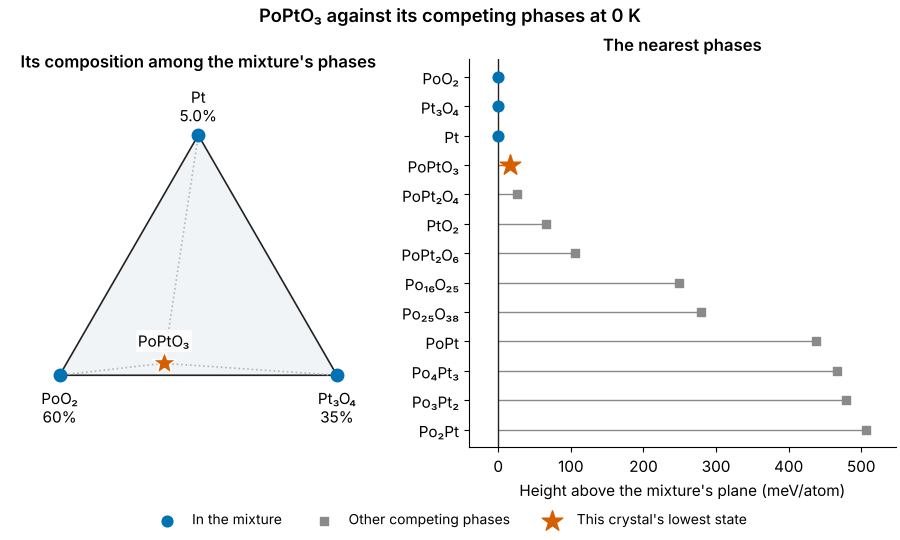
At 0 K the lowest state of PoPtO3 lies 16.3 meV/atom above the lowest mixture of the competing phases that were tried, which by shares of the atoms is 60% PoO2, 35% Pt3O4 and 5.0% Pt. On the right, the lowest form of each nearby phase is set against a plane through the mixture's energies.

## The polymorphs against temperature

A polymorph is one ordered structure, or one framework with all its orderings, and states of nearly the same structure count as one. Its free energy is its static energy, with the free energy of its own orderings if it has any, plus harmonic vibrations, which for a framework are interpolated between those of up to three orderings. The symmetry copies of a framework's lowest ordering don't count as entropy in it. Polymorphs don't mix: at each temperature the crystal takes the one of lowest free energy. The harmonic estimate flatters floppy frameworks, above all when hot, and knows nothing of melting. Orderings are worked out for only a few frameworks at most, so any other polymorph has no entropy of mixing, and its free energy is an upper bound.

The polymorphs in order of free energy at 300 K, with the space group (at a tolerance of its own, so it can differ from the other tables') and the volume in Å³/atom of the lowest state, and the energy in meV per atom above the products: static, and then the free energy at 100, 300, 600 and 900 K:
S1, Pnma, 14.62: +16.3; +17.6, +17.4, +18.0, +18.7
S3, P1, 14.51: +37.3; +38.5, +38.3, +38.8, +39.4
S2, P21/m, 14.30: +36.5; +39.3, +38.7, +39.4, +40.5
S5, P-1, 14.83: +40.2; +43.0, +42.6, +43.5, +44.8
S4, P-1, 14.66: +39.9; +42.9, +42.7, +44.0, +45.6
S6, P21/m, 14.15: +43.1; +45.7, +46.5, +49.1, +51.9
S8, P212121, 13.91: +45.3; +46.7, +47.7, +50.0, +52.4
S9, Pm, 14.29: +47.3; +49.9, +49.1, +49.4, +50.0
S10, P-1, 15.06: +48.4; +51.1, +50.9, +52.0, +53.4
S13, Pm, 14.41: +51.6; +52.8, +52.4, +52.7, +53.1
S11, P1, 14.16: +50.6; +52.5, +53.0, +54.7, +56.5
S14, P1, 14.16: +52.0; +53.5, +53.8, +55.0, +56.4
S17, Pmc21, 14.40: +53.6; +56.7, +55.5, +55.5, +55.8

Would PoPtO3 split into other compounds? At each temperature in K, its lowest polymorph, that polymorph's free energy in meV per atom above the products', so that it splits where this is positive, and the reaction:
0 (static): S1, +16.3; 4 PoPtO3 → Pt3O4 + Pt + 4 PoO2
100: S1, +17.6; 4 PoPtO3 → Pt3O4 + Pt + 4 PoO2
200: S1, +17.4; 4 PoPtO3 → Pt3O4 + Pt + 4 PoO2
300: S1, +17.4; 4 PoPtO3 → Pt3O4 + Pt + 4 PoO2
450: S1, +17.7; 4 PoPtO3 → Pt3O4 + Pt + 4 PoO2
600: S1, +18.0; 4 PoPtO3 → Pt3O4 + Pt + 4 PoO2
750: S1, +18.4; 4 PoPtO3 → Pt3O4 + Pt + 4 PoO2
900: S1, +18.7; 4 PoPtO3 → Pt3O4 + Pt + 4 PoO2

In this potential, at 100, 200, 300, 450, 600, 750 and 900 K PoPtO3 is unstable, and would split into PoO2, Pt and Pt3O4. The products are the lowest mixture of the competing phases at each temperature, as ordered harmonic solids or ideal gases at 1 bar. There are no liquids, so a temperature at which a gas appears is rough. They form no solid solutions, which flatters a hot crystal. Nothing here says how fast it would split. Among the products at 0 K, PoO2 came from a known structure with an element swapped. Pt had over 1% of imaginary modes in a small supercell, which were counted as real, so the products' free energy is rough.

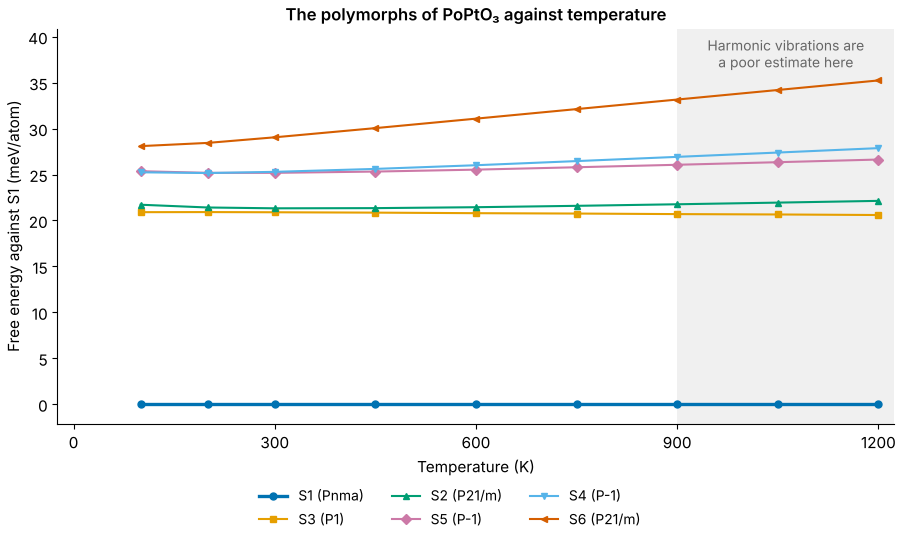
The free energies of the 6 polymorphs that come nearest to the lowest at some temperature up to 900 K, each with harmonic vibrations and any orderings of its own. The lowest is S1 from 100 to 900 K. The next is S3 at 300 K, 20.9 meV/atom higher, and S3 at 900 K, 20.7 meV/atom higher.

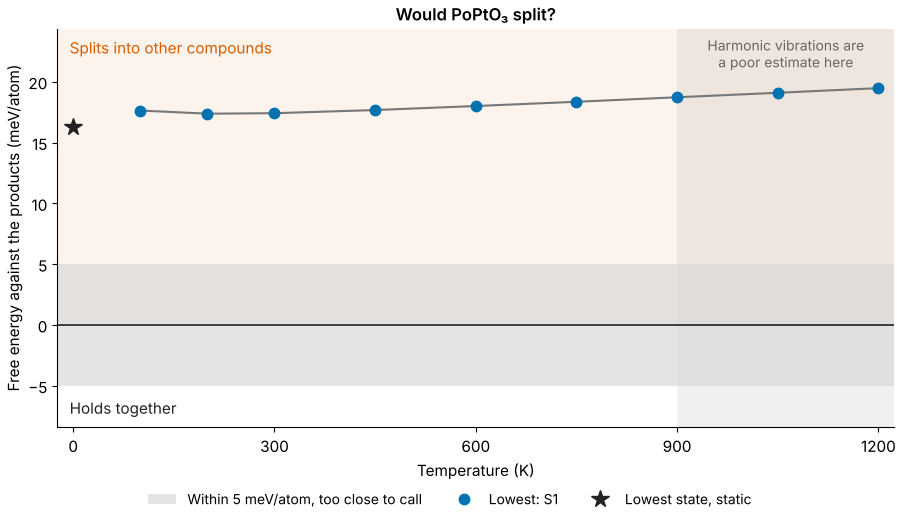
The free energy of the lowest polymorph against the lowest products at each temperature, in the learned potential with harmonic vibrations on both sides. It lies at +17.4 meV/atom at 300 K and +18.7 at 900 K. The products are PoO2, Pt and Pt3O4 at 300 K, and the same at 900 K. They form no solid solutions, and nothing is allowed to melt.
